# Thermal conductivity of the lattice: K2CrPdO5, polymorph S43

The DFT runs are in VASP (r²SCAN+rVV10).

The nominal charges in K2CrPdO5 are K +1, Cr +6, Pd +2 and O -2.

The phonons here are calculated in the learned interatomic potential that was used for the structure search.

Phonons carry heat in two ways. Each mode travels as a particle until it is scattered, which gives κ = Σ c·v·v·τ/V from its heat capacity c, group velocity v and lifetime τ. Where branches lie closer together than their widths, heat also passes between them like a wave. That second part, the coherence, comes from the terms of the Green–Kubo formula that join two different branches at one wave vector, each weighted by a Lorentzian of their difference in frequency with the sum of their widths. It is negligible in simple crystals, but its share grows with temperature, and it can dominate in large or soft cells. Both need the modes' widths, and so the cubic part of the energy.

## Polymorph S43

The structure (36 atoms in the primitive cell) is at rest in the potential, and its harmonic constants come from a supercell of 2844 atoms.

### How anharmonic it is

Six supercells were drawn at each temperature from the harmonic phonons' own distribution of displacements, with zero-point motion and without modes under 0.3 THz. The measure is the rms of the force that the harmonic constants miss, over the rms of the whole force. The test's supercell is smaller than the phonons', and has harmonic constants of its own. Perturbation theory is taken here to be rough where that passes 0.4.

| T (K) | All atoms | O | K | Cr | Pd |
| --- | --- | --- | --- | --- | --- |
| 100 | 0.199 | 0.213 | 0.265 | 0.182 | 0.193 |
| 300 | 0.334 | 0.391 | 0.415 | 0.252 | 0.228 |
| 600 | 0.501 | 0.579 | 0.560 | 0.381 | 0.287 |

### Third-order force constants

Each atom of the primitive cell was moved by ±0.03 Å along each axis, together with each atom within 5.65 Å of it, in a supercell of 144 atoms. That took 65,520 supercells. From the force F on a third atom, Φ = −[F(+,+) − F(+,−) − F(−,+) + F(−,−)]/(4h²), where h is the step. The constants were kept for the 46,428 ordered sets of three atoms, the first in the primitive cell, that all lie within that range of one another. They should not depend on the order of the three, and averaging over the orders changed them by 0.29%. They should also sum to zero over any one atom, since moving the whole crystal costs nothing. The cut-off breaks that rule slightly, and restoring it changed them by 0.62%.

### Widths

A mode decays into two others, or merges with one, at a rate given by the golden rule, and its width is that rate over 2π. The sum runs over a mesh of 144 wave vectors, of which 50 are distinct, with tetrahedra for the conservation of energy. Natural isotopes add a width that doesn't depend on temperature. Widths here are full widths in THz, and a lifetime is τ = 1/(2π × width). These are the optical modes at Γ. The rule fails for a mode that is wider than its frequency, and overstates the isotopes' width in a flat branch. No separate long-range electric term is added to the phonons, so the splitting of longitudinal from transverse optical modes is missing at Γ and rough near it.

| Mode | THz | Width at 100 K | 300 K | 600 K | From isotopes | Lifetime at 300 K (ps) |
| --- | --- | --- | --- | --- | --- | --- |
| 4 | 1.02 | 0.0289 | 0.1020 | 0.2078 | 0.0000 | 1.56 |
| 5 | 1.20 | 0.0110 | 0.0385 | 0.0784 | 0.0000 | 4.12 |
| 6 | 1.67 | 0.0720 | 0.2558 | 0.5211 | 0.0000 | 0.622 |
| 7 | 1.80 | 0.0236 | 0.0835 | 0.1699 | 0.0002 | 1.90 |
| 8 | 1.89 | 0.0969 | 0.3354 | 0.6814 | 0.0001 | 0.474 |
| 9 | 1.95 | 0.0201 | 0.0736 | 0.1521 | 0.0001 | 2.16 |
| 10 | 1.97 | 0.0649 | 0.2355 | 0.4826 | 0.0000 | 0.676 |
| 11 | 2.17 | 0.0444 | 0.1550 | 0.3155 | 0.0004 | 1.02 |
| 12 | 2.28 | 0.0674 | 0.2390 | 0.4875 | 0.0001 | 0.666 |
| 13 | 2.30 | 0.0543 | 0.1865 | 0.3791 | 0.0001 | 0.853 |
| 14 | 2.31 | 0.0347 | 0.1249 | 0.2550 | 0.0001 | 1.27 |
| 15 | 2.41 | 0.0561 | 0.1987 | 0.4052 | 0.0002 | 0.800 |
| 16 | 2.50 | 0.0379 | 0.1345 | 0.2741 | 0.0003 | 1.18 |
| 17 | 2.53 | 0.0434 | 0.1528 | 0.3114 | 0.0001 | 1.04 |
| 18 | 2.63 | 0.0405 | 0.1434 | 0.2928 | 0.0013 | 1.10 |
| 19 | 2.69 | 0.0275 | 0.0928 | 0.1882 | 0.0004 | 1.71 |
| 20 | 2.80 | 0.0862 | 0.2824 | 0.5704 | 0.0003 | 0.563 |
| 21 | 3.03 | 0.0442 | 0.1498 | 0.3039 | 0.0003 | 1.06 |
| 22 | 3.15 | 0.0546 | 0.1806 | 0.3654 | 0.0002 | 0.880 |
| 23 | 3.18 | 0.0977 | 0.3178 | 0.6422 | 0.0004 | 0.500 |
| 24 | 3.27 | 0.0672 | 0.2196 | 0.4437 | 0.0013 | 0.720 |
| 25 | 3.43 | 0.0647 | 0.2102 | 0.4246 | 0.0010 | 0.754 |
| 26 | 3.53 | 0.0870 | 0.2755 | 0.5553 | 0.0026 | 0.572 |
| 27 | 3.53 | 0.0849 | 0.2692 | 0.5427 | 0.0027 | 0.585 |
| 28 | 3.58 | 0.0592 | 0.1907 | 0.3851 | 0.0017 | 0.827 |
| 29 | 3.73 | 0.0955 | 0.2866 | 0.5738 | 0.0013 | 0.553 |
| 30 | 3.75 | 0.0656 | 0.2178 | 0.4412 | 0.0008 | 0.728 |
| 31 | 3.78 | 0.0630 | 0.2035 | 0.4110 | 0.0022 | 0.774 |
| 32 | 3.82 | 0.0812 | 0.2533 | 0.5092 | 0.0018 | 0.624 |
| 33 | 3.85 | 0.0736 | 0.2342 | 0.4725 | 0.0012 | 0.676 |
| 34 | 3.87 | 0.0587 | 0.1833 | 0.3690 | 0.0015 | 0.861 |
| 35 | 4.00 | 0.0767 | 0.2306 | 0.4620 | 0.0013 | 0.686 |
| 36 | 4.07 | 0.0859 | 0.2620 | 0.5257 | 0.0019 | 0.603 |
| 37 | 4.23 | 0.0567 | 0.1747 | 0.3513 | 0.0031 | 0.896 |
| 38 | 4.24 | 0.0672 | 0.2144 | 0.4332 | 0.0003 | 0.741 |
| 39 | 4.33 | 0.0548 | 0.1729 | 0.3494 | 0.0029 | 0.905 |
| 40 | 4.50 | 0.0638 | 0.2025 | 0.4088 | 0.0043 | 0.770 |
| 41 | 4.52 | 0.1167 | 0.3476 | 0.6968 | 0.0004 | 0.457 |
| 42 | 4.63 | 0.0809 | 0.2364 | 0.4723 | 0.0024 | 0.667 |
| 43 | 4.65 | 0.1150 | 0.3309 | 0.6602 | 0.0026 | 0.477 |
| 44 | 4.76 | 0.1402 | 0.3989 | 0.7945 | 0.0031 | 0.396 |
| 45 | 4.86 | 0.0964 | 0.2935 | 0.5902 | 0.0018 | 0.539 |
| 46 | 4.86 | 0.0524 | 0.1613 | 0.3250 | 0.0028 | 0.970 |
| 47 | 5.10 | 0.0867 | 0.2538 | 0.5082 | 0.0025 | 0.621 |
| 48 | 5.13 | 0.0774 | 0.2292 | 0.4592 | 0.0025 | 0.687 |
| 49 | 5.20 | 0.1696 | 0.5049 | 1.0145 | 0.0004 | 0.315 |
| 50 | 5.32 | 0.0776 | 0.2471 | 0.5014 | 0.0021 | 0.638 |
| 51 | 5.47 | 0.1263 | 0.3755 | 0.7545 | 0.0022 | 0.421 |
| 52 | 5.47 | 0.1214 | 0.3614 | 0.7263 | 0.0022 | 0.438 |
| 53 | 5.60 | 0.0914 | 0.2679 | 0.5365 | 0.0056 | 0.582 |
| 54 | 5.65 | 0.1242 | 0.3564 | 0.7118 | 0.0043 | 0.441 |
| 55 | 6.54 | 0.1090 | 0.3089 | 0.6171 | 0.0030 | 0.510 |
| 56 | 6.56 | 0.1098 | 0.3168 | 0.6347 | 0.0030 | 0.498 |
| 57 | 7.30 | 0.1941 | 0.5206 | 1.0336 | 0.0018 | 0.305 |
| 58 | 7.31 | 0.1618 | 0.4355 | 0.8646 | 0.0016 | 0.364 |
| 59 | 7.31 | 0.1601 | 0.4309 | 0.8555 | 0.0023 | 0.367 |
| 60 | 7.33 | 0.1196 | 0.3241 | 0.6437 | 0.0029 | 0.487 |
| 61 | 7.50 | 0.0616 | 0.1786 | 0.3589 | 0.0452 | 0.711 |
| 62 | 7.55 | 0.0698 | 0.1978 | 0.3960 | 0.0018 | 0.797 |
| 63 | 9.44 | 0.1232 | 0.3116 | 0.6144 | 0.0030 | 0.506 |
| 64 | 9.57 | 0.1020 | 0.2584 | 0.5094 | 0.0008 | 0.614 |
| 65 | 10.07 | 0.0557 | 0.1439 | 0.2844 | 0.0042 | 1.07 |
| 66 | 10.17 | 0.0611 | 0.1511 | 0.2966 | 0.0063 | 1.01 |
| 67 | 10.27 | 0.0440 | 0.1161 | 0.2300 | 0.0034 | 1.33 |
| 68 | 10.30 | 0.0390 | 0.1023 | 0.2025 | 0.0046 | 1.49 |
| 69 | 10.53 | 0.0388 | 0.1059 | 0.2108 | 0.0014 | 1.48 |
| 70 | 10.60 | 0.0568 | 0.1449 | 0.2855 | 0.0005 | 1.09 |
| 71 | 10.88 | 0.0782 | 0.1789 | 0.3469 | 0.0026 | 0.877 |
| 72 | 10.91 | 0.0639 | 0.1472 | 0.2858 | 0.0026 | 1.06 |
| 73 | 11.51 | 0.0433 | 0.1008 | 0.1957 | 0.0102 | 1.43 |
| 74 | 11.58 | 0.0348 | 0.0831 | 0.1625 | 0.0027 | 1.85 |
| 75 | 11.61 | 0.0309 | 0.0751 | 0.1471 | 0.0041 | 2.01 |
| 76 | 11.65 | 0.0458 | 0.1053 | 0.2041 | 0.0025 | 1.48 |
| 77 | 12.00 | 0.0535 | 0.1177 | 0.2265 | 0.0241 | 1.12 |
| 78 | 12.18 | 0.0398 | 0.0912 | 0.1771 | 0.0045 | 1.66 |
| 79 | 12.22 | 0.0822 | 0.1773 | 0.3401 | 0.0062 | 0.867 |
| 80 | 12.28 | 0.0400 | 0.0896 | 0.1730 | 0.0035 | 1.71 |
| 81 | 12.32 | 0.0431 | 0.0941 | 0.1810 | 0.0004 | 1.69 |
| 82 | 12.38 | 0.0812 | 0.1776 | 0.3414 | 0.0063 | 0.865 |
| 83 | 12.43 | 0.1094 | 0.2312 | 0.4421 | 0.0009 | 0.686 |
| 84 | 12.59 | 0.1235 | 0.2579 | 0.4922 | 0.0048 | 0.606 |
| 85 | 13.98 | 0.0872 | 0.2529 | 0.5114 | 0.0050 | 0.617 |
| 86 | 14.00 | 0.0885 | 0.2543 | 0.5134 | 0.0077 | 0.607 |
| 87 | 16.65 | 0.1128 | 0.2418 | 0.4622 | 0.0094 | 0.633 |
| 88 | 16.65 | 0.0979 | 0.2166 | 0.4154 | 0.0092 | 0.705 |
| 89 | 16.92 | 0.1104 | 0.2640 | 0.5113 | 0.0031 | 0.596 |
| 90 | 16.92 | 0.1080 | 0.2567 | 0.4967 | 0.0038 | 0.611 |
| 91 | 18.45 | 0.1096 | 0.2359 | 0.4464 | 0.0240 | 0.613 |
| 92 | 18.57 | 0.0978 | 0.2105 | 0.3985 | 0.0000 | 0.756 |
| 93 | 25.90 | 0.0205 | 0.0841 | 0.1792 | 0.0162 | 1.59 |
| 94 | 25.98 | 0.0166 | 0.0660 | 0.1399 | 0.0051 | 2.24 |
| 95 | 26.09 | 0.0193 | 0.0706 | 0.1475 | 0.0347 | 1.51 |
| 96 | 26.12 | 0.0163 | 0.0591 | 0.1236 | 0.0000 | 2.69 |
| 97 | 26.37 | 0.0045 | 0.0162 | 0.0338 | 0.0006 | 9.45 |
| 98 | 26.55 | 0.0061 | 0.0165 | 0.0330 | 0.0251 | 3.82 |
| 99 | 27.18 | 0.0221 | 0.0555 | 0.1072 | 0.0475 | 1.55 |
| 100 | 27.29 | 0.0192 | 0.0430 | 0.0815 | 0.0576 | 1.58 |
| 101 | 27.29 | 0.0244 | 0.0625 | 0.1213 | 0.0957 | 1.01 |
| 102 | 27.29 | 0.0184 | 0.0421 | 0.0803 | 0.1182 | 0.993 |
| 103 | 27.42 | 0.0125 | 0.0357 | 0.0713 | 0.0130 | 3.27 |
| 104 | 27.55 | 0.0195 | 0.0474 | 0.0911 | 0.0090 | 2.82 |
| 105 | 28.17 | 0.0175 | 0.0396 | 0.0748 | 0.0462 | 1.85 |
| 106 | 28.21 | 0.0184 | 0.0407 | 0.0764 | 0.0464 | 1.83 |
| 107 | 28.35 | 0.0243 | 0.0549 | 0.1034 | 0.0203 | 2.12 |
| 108 | 28.95 | 0.0312 | 0.0685 | 0.1281 | 0.0070 | 2.11 |

Over the whole mesh at 300 K, with the branches numbered by frequency and the means weighted by heat capacity:

| Branch | Mean THz | Heat capacity (kJ/(m³ K)) | Mean speed (km/s) | Mean width (THz) | Particle conductivity (mW/(m K)) |
| --- | --- | --- | --- | --- | --- |
| 1 | 1.14 | 24.9 | 1.189 | 0.1410 | 40.1 |
| 2 | 1.30 | 24.8 | 1.184 | 0.1288 | 63.9 |
| 3 | 1.48 | 24.8 | 1.104 | 0.1400 | 27.9 |
| 4 | 1.58 | 25.0 | 1.090 | 0.1298 | 37.6 |
| 5 | 1.71 | 24.9 | 0.888 | 0.1696 | 13.5 |
| 6 | 1.87 | 24.9 | 0.739 | 0.1925 | 7.7 |
| 7 | 2.00 | 24.9 | 0.743 | 0.1617 | 7.4 |
| 8 | 2.08 | 24.9 | 0.743 | 0.1786 | 6.9 |
| 9 | 2.19 | 24.8 | 0.633 | 0.1855 | 4.3 |
| 10 | 2.27 | 24.8 | 0.730 | 0.1684 | 6.4 |
| 11 | 2.41 | 24.8 | 0.800 | 0.1610 | 6.8 |
| 12 | 2.49 | 24.8 | 0.636 | 0.1608 | 4.0 |
| 13 | 2.61 | 24.7 | 0.609 | 0.1576 | 4.1 |
| 14 | 2.66 | 24.7 | 0.668 | 0.1567 | 5.1 |
| 15 | 2.73 | 24.7 | 0.529 | 0.1598 | 3.1 |
| 16 | 2.79 | 24.7 | 0.710 | 0.1555 | 6.4 |
| 17 | 2.86 | 24.7 | 0.745 | 0.1934 | 7.5 |
| 18 | 2.94 | 24.6 | 0.654 | 0.1854 | 5.3 |
| 19 | 3.03 | 24.6 | 0.677 | 0.1931 | 5.3 |
| 20 | 3.09 | 24.6 | 0.552 | 0.1830 | 3.5 |
| 21 | 3.20 | 24.6 | 0.342 | 0.2155 | 1.0 |
| 22 | 3.27 | 24.5 | 0.339 | 0.2266 | 0.9 |
| 23 | 3.35 | 24.5 | 0.402 | 0.2233 | 1.4 |
| 24 | 3.41 | 24.5 | 0.457 | 0.2249 | 1.6 |
| 25 | 3.50 | 24.5 | 0.371 | 0.2292 | 1.0 |
| 26 | 3.54 | 24.4 | 0.411 | 0.2260 | 1.4 |
| 27 | 3.61 | 24.4 | 0.461 | 0.2372 | 1.6 |
| 28 | 3.65 | 24.4 | 0.521 | 0.2246 | 2.2 |
| 29 | 3.73 | 24.4 | 0.367 | 0.2292 | 1.1 |
| 30 | 3.79 | 24.4 | 0.458 | 0.2287 | 1.8 |
| 31 | 3.87 | 24.3 | 0.420 | 0.2478 | 1.3 |
| 32 | 3.93 | 24.3 | 0.424 | 0.2477 | 1.2 |
| 33 | 4.01 | 24.3 | 0.449 | 0.2740 | 1.3 |
| 34 | 4.08 | 24.2 | 0.505 | 0.2699 | 1.5 |
| 35 | 4.16 | 24.2 | 0.410 | 0.2688 | 1.0 |
| 36 | 4.22 | 24.2 | 0.346 | 0.2445 | 0.8 |
| 37 | 4.31 | 24.1 | 0.388 | 0.2573 | 1.0 |
| 38 | 4.37 | 24.1 | 0.339 | 0.2456 | 0.8 |
| 39 | 4.43 | 24.1 | 0.425 | 0.2726 | 1.2 |
| 40 | 4.49 | 24.1 | 0.360 | 0.2812 | 0.9 |
| 41 | 4.58 | 24.0 | 0.397 | 0.3101 | 0.9 |
| 42 | 4.66 | 24.0 | 0.313 | 0.3315 | 0.6 |
| 43 | 4.86 | 23.9 | 0.847 | 0.3438 | 4.3 |
| 44 | 4.92 | 23.8 | 0.813 | 0.3480 | 4.5 |
| 45 | 5.01 | 23.8 | 0.809 | 0.3079 | 4.1 |
| 46 | 5.07 | 23.8 | 0.719 | 0.2809 | 3.2 |
| 47 | 5.24 | 23.7 | 0.645 | 0.3068 | 2.5 |
| 48 | 5.36 | 23.6 | 0.635 | 0.3139 | 2.1 |
| 49 | 5.49 | 23.6 | 0.600 | 0.3682 | 1.9 |
| 50 | 5.54 | 23.5 | 0.711 | 0.3756 | 2.5 |
| 51 | 5.63 | 23.5 | 0.549 | 0.3849 | 1.5 |
| 52 | 5.70 | 23.4 | 0.476 | 0.3643 | 1.1 |
| 53 | 5.87 | 23.3 | 0.539 | 0.3739 | 1.6 |
| 54 | 5.93 | 23.3 | 0.549 | 0.3712 | 1.7 |
| 55 | 6.31 | 23.1 | 0.404 | 0.3065 | 0.9 |
| 56 | 6.36 | 23.0 | 0.451 | 0.3237 | 1.0 |
| 57 | 6.81 | 22.8 | 1.024 | 0.3203 | 5.1 |
| 58 | 6.86 | 22.7 | 0.917 | 0.3201 | 4.2 |
| 59 | 7.19 | 22.5 | 0.740 | 0.3723 | 3.7 |
| 60 | 7.20 | 22.5 | 0.740 | 0.3673 | 3.5 |
| 61 | 7.57 | 22.2 | 0.531 | 0.4029 | 1.2 |
| 62 | 7.61 | 22.2 | 0.546 | 0.3959 | 1.2 |
| 63 | 8.92 | 21.2 | 1.512 | 0.3857 | 8.1 |
| 64 | 8.95 | 21.2 | 1.497 | 0.3772 | 8.1 |
| 65 | 10.11 | 20.3 | 0.294 | 0.1591 | 0.8 |
| 66 | 10.18 | 20.2 | 0.336 | 0.1516 | 1.1 |
| 67 | 10.31 | 20.1 | 0.234 | 0.1335 | 0.7 |
| 68 | 10.34 | 20.1 | 0.208 | 0.1256 | 0.7 |
| 69 | 10.44 | 20.0 | 0.202 | 0.1080 | 0.6 |
| 70 | 10.47 | 20.0 | 0.232 | 0.1130 | 0.7 |
| 71 | 10.69 | 19.8 | 0.351 | 0.1566 | 1.2 |
| 72 | 10.73 | 19.8 | 0.412 | 0.1554 | 1.6 |
| 73 | 11.33 | 19.2 | 0.348 | 0.1008 | 1.5 |
| 74 | 11.38 | 19.2 | 0.378 | 0.0913 | 2.2 |
| 75 | 11.49 | 19.1 | 0.257 | 0.1181 | 1.0 |
| 76 | 11.55 | 19.0 | 0.267 | 0.1140 | 0.8 |
| 77 | 11.99 | 18.6 | 0.152 | 0.1119 | 0.3 |
| 78 | 12.06 | 18.6 | 0.240 | 0.1068 | 0.7 |
| 79 | 12.11 | 18.5 | 0.273 | 0.1150 | 0.9 |
| 80 | 12.15 | 18.5 | 0.312 | 0.1067 | 1.1 |
| 81 | 12.41 | 18.3 | 0.309 | 0.2260 | 0.6 |
| 82 | 12.49 | 18.2 | 0.183 | 0.2520 | 0.2 |
| 83 | 12.60 | 18.1 | 0.286 | 0.2304 | 0.4 |
| 84 | 12.68 | 18.0 | 0.139 | 0.2349 | 0.1 |
| 85 | 14.56 | 16.3 | 1.437 | 0.2903 | 7.8 |
| 86 | 14.56 | 16.3 | 1.435 | 0.2891 | 7.8 |
| 87 | 16.23 | 14.7 | 1.199 | 0.3461 | 4.3 |
| 88 | 16.26 | 14.7 | 1.255 | 0.3101 | 4.9 |
| 89 | 17.37 | 13.7 | 0.839 | 0.1885 | 3.6 |
| 90 | 17.43 | 13.6 | 0.857 | 0.1840 | 4.3 |
| 91 | 18.22 | 12.9 | 0.608 | 0.2201 | 1.5 |
| 92 | 18.25 | 12.9 | 0.664 | 0.2187 | 1.8 |
| 93 | 25.77 | 7.1 | 0.270 | 0.1111 | 0.3 |
| 94 | 25.82 | 7.1 | 0.350 | 0.1015 | 0.6 |
| 95 | 25.95 | 7.0 | 0.281 | 0.0964 | 0.4 |
| 96 | 25.96 | 7.0 | 0.304 | 0.0884 | 0.5 |
| 97 | 26.69 | 6.6 | 0.571 | 0.0479 | 3.7 |
| 98 | 26.84 | 6.5 | 0.545 | 0.0718 | 3.5 |
| 99 | 27.19 | 6.3 | 0.166 | 0.1487 | 0.1 |
| 100 | 27.23 | 6.3 | 0.158 | 0.1413 | 0.1 |
| 101 | 27.32 | 6.2 | 0.245 | 0.0975 | 0.4 |
| 102 | 27.46 | 6.1 | 0.366 | 0.0742 | 0.7 |
| 103 | 27.70 | 6.0 | 0.599 | 0.0641 | 2.3 |
| 104 | 27.91 | 5.9 | 0.655 | 0.0690 | 3.4 |
| 105 | 28.12 | 5.8 | 0.295 | 0.0848 | 0.5 |
| 106 | 28.20 | 5.7 | 0.372 | 0.0862 | 0.7 |
| 107 | 28.43 | 5.6 | 0.810 | 0.0903 | 3.5 |
| 108 | 28.67 | 5.5 | 0.904 | 0.0833 | 3.5 |

The heat capacity comes to 2.14 MJ/(m³ K), and the last column to 0.439 W/(m K). The mean mode moves at 0.58 km/s and has a width of 0.23 THz, against a mean spacing between branches of 29.17/108 = 0.27 THz. Weighted by the particle conductivity, the median speed is 1.57 km/s, the median lifetime 1.2 ps and the median mean free path 1.4 nm.

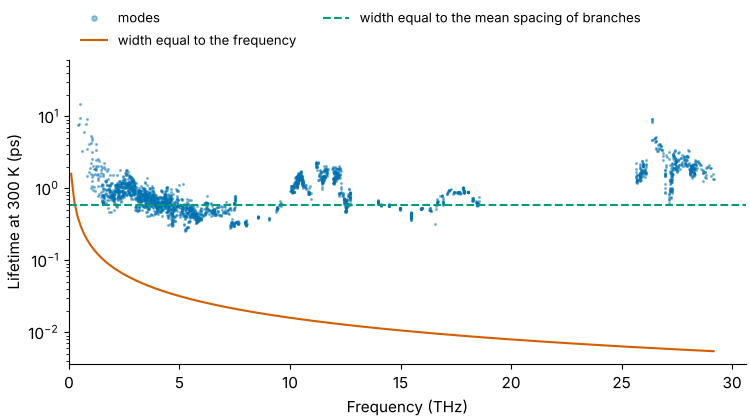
The lifetimes at 300 K of 2,500 modes of S43, picked at random from the mesh's distinct wave vectors. Modes below the dashed line overlap their neighbours, as do some above it where branches crowd. Below the solid line a mode would hardly oscillate, and none of those drawn lies there.

### The conductivity

Conductivities are in W/(m K). x, y and z are the Cartesian axes in which the conventional cell's unit vectors are a = (1.000, 0.000, 0.000), b = (0.000, 1.000, 0.000), c = (−0.004, 0.000, 1.000).

| T (K) | xx | yy | zz | yz | xz | xy | Mean as particles | Mean between branches | Mean in total | Width ÷ frequency, capped at 100%, mean by heat capacity |
| --- | --- | --- | --- | --- | --- | --- | --- | --- | --- | --- |
| 50 | 2.116 | 4.024 | 1.547 | 0.000 | −0.096 | 0.000 | 2.472 | 0.091 | 2.562 | 0.9% |
| 100 | 0.944 | 2.201 | 0.701 | 0.000 | −0.048 | 0.000 | 1.075 | 0.208 | 1.282 | 2.0% |
| 150 | 0.713 | 1.802 | 0.543 | 0.000 | −0.037 | 0.000 | 0.746 | 0.273 | 1.019 | 2.9% |
| 200 | 0.615 | 1.616 | 0.484 | 0.000 | −0.033 | 0.000 | 0.592 | 0.313 | 0.905 | 3.6% |
| 300 | 0.532 | 1.415 | 0.445 | 0.000 | −0.028 | 0.000 | 0.439 | 0.358 | 0.797 | 5.0% |
| 400 | 0.498 | 1.291 | 0.437 | 0.000 | −0.026 | 0.000 | 0.356 | 0.386 | 0.742 | 6.4% |
| 500 | 0.480 | 1.200 | 0.437 | 0.000 | −0.024 | 0.000 | 0.301 | 0.404 | 0.705 | 7.7% |
| 600 | 0.469 | 1.128 | 0.438 | 0.000 | −0.023 | 0.000 | 0.261 | 0.418 | 0.678 | 9.0% |
| 750 | 0.461 | 1.045 | 0.442 | 0.000 | −0.021 | 0.000 | 0.217 | 0.433 | 0.650 | 11.1% |
| 900 | 0.458 | 0.983 | 0.446 | 0.000 | −0.020 | 0.000 | 0.185 | 0.444 | 0.629 | 13.1% |

At 300 K the principal values are 0.437, 0.540 and 1.41, and the terms between branches give 45% of the mean. From 300 to 600 K the mean goes as T to the power −0.23, where particles with a classical heat capacity would give −1. The value at 50 K hangs on few modes, and is the least sure.

With the heat capacity C, the mean conductivity gives the diffusivity κ/C, which sets how fast a change of temperature spreads, and the effusivity √(κC), which sets how much heat a surface takes up.

| T (K) | κ (W/(m K)) | C (MJ/(m³ K)) | Diffusivity (mm²/s) | Effusivity (W √s/(m² K)) |
| --- | --- | --- | --- | --- |
| 100 | 1.28 | 1.21 | 1.06 | 1250 |
| 300 | 0.797 | 2.14 | 0.373 | 1310 |
| 600 | 0.678 | 2.51 | 0.271 | 1300 |

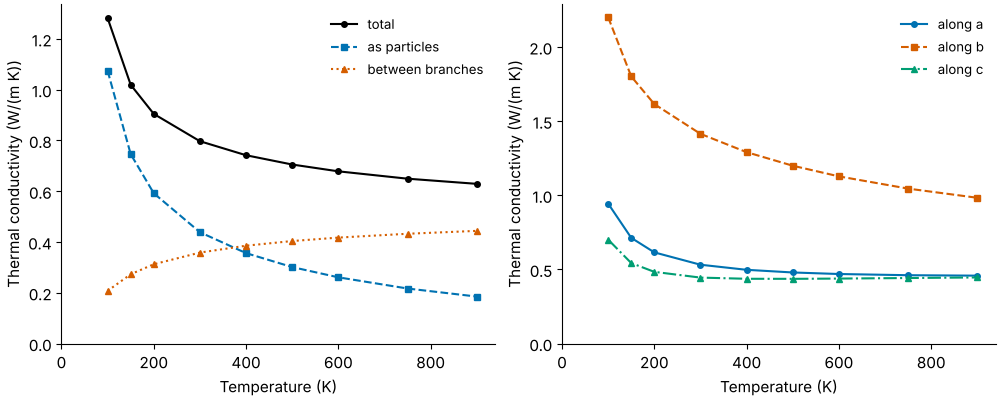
The lattice's thermal conductivity of S43, from the first run (on a mesh, with Lorentzian lines), as the mean over directions with its two parts (left), and in total along the conventional cell's axes (right).

### Which phonons carry it

| Frequency (THz) | Particle conductivity at 300 K (mW/(m K)) |
| --- | --- |
| 0.00 to 1.46 | 159.6 |
| 1.46 to 2.92 | 99.5 |
| 2.92 to 4.38 | 30.3 |
| 4.38 to 5.84 | 32.3 |
| 5.84 to 7.30 | 20.5 |
| 7.30 to 8.76 | 11.7 |
| 8.76 to 10.21 | 9.0 |
| 10.21 to 11.67 | 11.0 |
| 11.67 to 13.13 | 4.3 |
| 13.13 to 14.59 | 8.2 |
| 14.59 to 16.05 | 12.6 |
| 16.05 to 17.51 | 10.2 |
| 17.51 to 18.97 | 5.1 |
| 18.97 to 20.43 | 0.0 |
| 20.43 to 21.89 | 0.0 |
| 21.89 to 23.35 | 0.0 |
| 23.35 to 24.81 | 0.0 |
| 24.81 to 26.27 | 1.8 |
| 26.27 to 27.73 | 10.5 |
| 27.73 to 29.19 | 11.9 |

| Mean free path up to (nm) | Share of the particle conductivity |
| --- | --- |
| 0.12 | 0.2% |
| 0.24 | 1.9% |
| 0.48 | 10.0% |
| 0.96 | 34.8% |
| 1.9 | 56.3% |
| 3.9 | 67.6% |
| 7.7 | 77.2% |
| 15 | 88.6% |
| 31 | 95.7% |

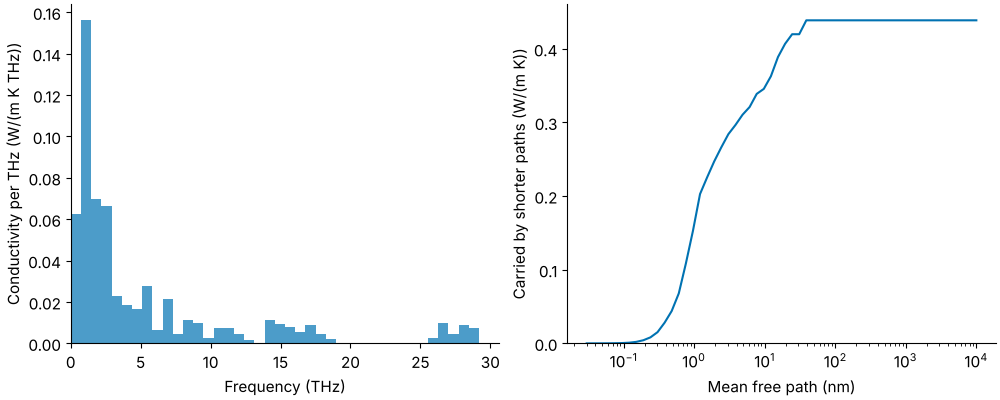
Which phonons of S43 carry the particle part of the conductivity at 300 K, by frequency (left) and accumulated over mean free path (right). Half of it comes from under 2.4 THz, and half from paths shorter than 1.4 nm.

Walls a distance L apart add a rate of about v/L to each mode. This is the mean conductivity with them, taking the terms between branches as unchanged, beside that of an isotopically pure crystal.

| T (K) | Large crystal | L = 10 nm | L = 30 nm | L = 100 nm | L = 1,000 nm | No isotopes |
| --- | --- | --- | --- | --- | --- | --- |
| 100 | 1.28 | 0.731 | 0.924 | 1.10 | 1.25 | 1.29 |
| 300 | 0.797 | 0.690 | 0.743 | 0.776 | 0.795 | 0.811 |
| 600 | 0.678 | 0.639 | 0.661 | 0.672 | 0.678 | 0.690 |

### Convergence

At 300 K, as means over directions in W/(m K):

| Run | Wave vectors | Range of the constants (Å) | As particles | Between branches | Total |
| --- | --- | --- | --- | --- | --- |
| Main | 144 | 5.65 | 0.439 | 0.358 | 0.797 |
| Coarser mesh | 60 | 5.65 | 0.374 | 0.364 | 0.738 |
| Coarser mesh and shorter range | 60 | 4.64 | 0.382 | 0.363 | 0.744 |

The bar below also uses the test against r²SCAN+rVV10 that was made for the thermal expansion, in which the potential's harmonic forces were 0.99 times DFT's, and its anharmonic ones 0.98 times.

The runs' differences give an error bar on the mean at 300 K. Where the finer mesh gives more, what a mesh misses is taken to go as its spacing. The particle part goes as the harmonic constants to the power 3.5, over the square of the cubic ones, and the coherence roughly as the root of the harmonic ones. Scaling each set to match DFT's forces gives the last two rows.

| Source | Arithmetic | Change (W/(m K)) |
| --- | --- | --- |
| Mesh, carried on to an endless one | (0.797 − 0.738)/(∛(144/60) − 1) | 0.174 |
| Range of the constants | 0.744 − 0.738 | 0.006 |
| The potential against DFT, in the particle part | 0.439 × (0.98²/0.99^3.5 − 1) | −0.002 |
| The potential against DFT, in the coherence | 0.358 × (1/√0.99 − 1) | 0.002 |

The root of the sum of their squares is 0.174 W/(m K).

A finite mesh misses the longest sound waves, and relaxation times treat collisions that keep the crystal momentum as if they resisted the flow. Both tend to make the value too low, and leaving out four-phonon scattering and defects makes it too high.

## The polymorph's values

At 300 K the mean is 0.80 ± 0.17 W/(m K). That bar is the mean's alone, and covers the mesh and the range of the third-order constants, and the potential's difference from DFT. It doesn't cover the harmonic supercell's size, four-phonon scattering, the shift of frequencies with temperature or defects, which may matter more.

At 300 K S43 conducts 0.532, 1.41 and 0.445 W/(m K) along its conventional axes a, b and c. Half of its particle part comes from mean free paths under 1.4 nm, and grains of 30 nm would bring the mean down to 0.743 W/(m K).

A screw axis or glide plane pairs bands on the zone's faces. Where the mesh has points there, their heat can be counted as coherence, so that share may be too high and the particle part too low. The total is hardly affected, but the figures for grains and free paths rest on the particle part. In S43 50% of the rms force at 600 K isn't harmonic, so its values at that temperature and above are rough. For K in S43 41% of the rms force isn't harmonic at 300 K, so that element's motion is rough from there. No separate long-range electric term is added to the phonons, so the splitting of longitudinal from transverse optical modes is missing at Γ and rough near it. The values are for a perfect crystal, and assume that the phase survives at each temperature.


